# Infrared spectrum and reflectivity: Na2Li3In2Cu3Ag2Sn4S2O12, polymorph F1

The nominal charges in Na2Li3In2Cu3Ag2Sn4S2O12 are Na +1, Li +1, In +1, Cu +1, Ag +1, Sn +4, S -2 and O -2.

The state of this polymorph that was run is F1-1.

## The lines

A vibration absorbs infrared light if it moves charge. Its dipole p is the sum over the atoms of the Born charge times the mass-weighted eigenvector over the root of the mass. The modes are from r²SCAN+rVV10 and the Born charges from r²SCAN, both in our DFT code. A line's strength, averaged over directions, is 974.88 |p|² in km/mol of cells, with p in e/√amu. For the strongest, at 527 cm⁻¹ (A), that is 974.88 × 1.47224 = 1435.3 km/mol, and the cell holds one formula unit.

| cm⁻¹ | µm | Symmetry | Strength (km/mol per formula unit) | Share of all (%) | Share along x, y, z (%) | Kinetic energy and motion |
| --- | --- | --- | --- | --- | --- | --- |
| 38.1 | 262.7 | A | 13.5 | 0.1 | 47 52 2 | Ag 48%, In 23% |
| 54.7 | 182.8 | A | 19.5 | 0.1 | 11 79 10 | Ag 50%, Sn 21% |
| 56.5 | 177.1 | A | 0.475 | 0.0 | 10 0 90 | Cu 54%, Ag 27% |
| 61.0 | 164.0 | A | 0.673 | 0.0 | 73 27 0 | Cu 36%, Ag 30%, Sn 15% |
| 68.3 | 146.4 | A | 17.6 | 0.1 | 37 1 62 | Ag 51%, Cu 21% |
| 77.0 | 129.8 | A | 2.10 | 0.0 | 12 8 80 | Cu 33%, Ag 27%, In 19% |
| 80.1 | 124.8 | A | 33.9 | 0.2 | 44 53 3 | Cu 58%, Ag 17% |
| 84.2 | 118.8 | A | 20.4 | 0.1 | 53 30 17 | In 26%, Cu 24% |
| 89.2 | 112.1 | A | 2.91 | 0.0 | 5 43 52 | Na 30%, Ag 20%, Cu 18% |
| 91.0 | 109.9 | A | 18.9 | 0.1 | 13 58 30 | Cu 26%, Ag 21%, In 19% |
| 97.0 | 103.1 | A | 9.00 | 0.1 | 0 11 89 | In 31%, Cu 19%, Ag 16% |
| 97.9 | 102.1 | A | 6.37 | 0.0 | 98 0 2 | Sn 43%, Cu 16% |
| 101.5 | 98.5 | A | 36.7 | 0.2 | 69 25 6 | Sn 27%, In 21% |
| 104.0 | 96.2 | A | 11.9 | 0.1 | 9 40 51 | Sn 35%, In 21%, Na 19% |
| 109.0 | 91.7 | A | 7.69 | 0.0 | 5 93 2 | Na 57% |
| 119.3 | 83.8 | A | 7.42 | 0.0 | 0 90 10 | Cu 34%, Ag 21%, In 16% |
| 126.5 | 79.1 | A | 5.11 | 0.0 | 64 0 35 | Cu 30%, Sn 26%, Ag 18% |
| 131.0 | 76.3 | A | 16.9 | 0.1 | 99 0 0 | In 44%, Na 17%, Sn 16% |
| 131.7 | 75.9 | A | 26.4 | 0.2 | 0 2 98 | Cu 28%, In 22%, Sn 19% |
| 135.1 | 74.0 | A | 17.9 | 0.1 | 95 0 5 | Sn 35%, Cu 23% |
| 141.9 | 70.5 | A | 61.9 | 0.4 | 30 68 1 | Cu 30%, Sn 29%, In 17% |
| 143.1 | 69.9 | A | 80.1 | 0.5 | 8 3 89 | Na 40%, In 23%, Sn 20% |
| 147.6 | 67.8 | A | 66.2 | 0.4 | 39 34 27 | Sn 28%, Na 23%, In 16% |
| 152.2 | 65.7 | A | 212 | 1.3 | 96 3 1 | Cu 26%, In 20%, S 19% |
| 158.6 | 63.0 | A | 13.5 | 0.1 | 1 57 43 | Cu 35%, Sn 17% |
| 165.0 | 60.6 | A | 94.3 | 0.6 | 72 27 1 | Cu 29%, Sn 27%, S 17% |
| 172.2 | 58.1 | A | 31.3 | 0.2 | 33 32 35 | Sn 32%, Cu 24% |
| 181.9 | 55.0 | A | 209 | 1.2 | 80 20 0 | S 31%, Cu 25%, Ag 19% |
| 185.3 | 54.0 | A | 273 | 1.6 | 0 99 1 | Li 31% |
| 189.3 | 52.8 | A | 85.0 | 0.5 | 1 54 45 | Na 59% |
| 191.8 | 52.1 | A | 13.0 | 0.1 | 0 39 61 | Cu 28%, Ag 21%, S 21% |
| 200.2 | 50.0 | A | 57.3 | 0.3 | 24 66 11 | Sn 28%, Na 17%, Li 17% |
| 205.5 | 48.7 | A | 67.7 | 0.4 | 4 95 1 | Na 53% |
| 206.3 | 48.5 | A | 20.9 | 0.1 | 49 51 0 | Na 19%, Cu 19%, O 17% |
| 210.5 | 47.5 | A | 44.2 | 0.3 | 9 1 89 | Na 39%, Sn 30% |
| 221.0 | 45.2 | A | 88.7 | 0.5 | 37 0 63 | Sn 33%, O 28%, S 19% |
| 224.1 | 44.6 | A | 253 | 1.5 | 16 14 70 | O 40%, Na 16% |
| 226.1 | 44.2 | A | 324 | 1.9 | 9 78 13 | S 41%, O 28% |
| 235.9 | 42.4 | A | 119 | 0.7 | 100 0 0 | Cu 32%, S 28%, O 17% |
| 244.7 | 40.9 | A | 158 | 0.9 | 15 10 75 | Sn 31%, S 30%, O 21% |
| 247.5 | 40.4 | A | 79.7 | 0.5 | 9 19 71 | S 29%, O 26%, Sn 26% |
| 252.6 | 39.6 | A | 51.0 | 0.3 | 1 4 95 | Sn 69%, O 18% |
| 259.1 | 38.6 | A | 98.9 | 0.6 | 1 51 48 | O 44%, Sn 31% |
| 268.7 | 37.2 | A | 66.8 | 0.4 | 49 28 23 | O 58%, Sn 18% |
| 274.0 | 36.5 | A | 252 | 1.5 | 90 10 0 | O 50%, Sn 24% |
| 281.6 | 35.5 | A | 297 | 1.8 | 19 60 22 | Li 52%, S 19% |
| 291.4 | 34.3 | A | 98.2 | 0.6 | 36 62 2 | O 57%, Sn 25% |
| 300.7 | 33.3 | A | 38.9 | 0.2 | 83 9 8 | S 64%, Cu 20% |
| 307.7 | 32.5 | A | 367 | 2.2 | 41 0 59 | O 54%, S 20% |
| 312.8 | 32.0 | A | 444 | 2.6 | 5 37 58 | O 53%, Li 28% |
| 325.7 | 30.7 | A | 76.7 | 0.5 | 13 20 67 | O 65% |
| 326.6 | 30.6 | A | 92.0 | 0.5 | 85 3 12 | O 42%, S 19%, Li 19% |
| 334.8 | 29.9 | A | 309 | 1.8 | 75 25 0 | O 61%, Li 28% |
| 344.3 | 29.0 | A | 566 | 3.4 | 53 10 37 | O 76% |
| 357.3 | 28.0 | A | 427 | 2.5 | 16 11 73 | O 64%, Sn 17% |
| 376.9 | 26.5 | A | 27.3 | 0.2 | 51 21 28 | Li 64%, O 29%; stretches Li–O |
| 383.3 | 26.1 | A | 2.85 | 0.0 | 7 71 22 | O 82% |
| 407.3 | 24.5 | A | 211 | 1.3 | 25 11 64 | O 88% |
| 420.9 | 23.8 | A | 178 | 1.1 | 94 4 2 | O 65%, Li 30% |
| 425.1 | 23.5 | A | 293 | 1.7 | 13 58 29 | O 85% |
| 436.3 | 22.9 | A | 217 | 1.3 | 2 28 70 | O 87% |
| 441.7 | 22.6 | A | 482 | 2.9 | 3 1 96 | O 75%, Li 20% |
| 448.8 | 22.3 | A | 109 | 0.7 | 15 63 23 | O 70%, Li 27% |
| 453.4 | 22.1 | A | 156 | 0.9 | 70 1 30 | Li 56%, O 41%; stretches Li–O |
| 459.7 | 21.8 | A | 568 | 3.4 | 1 80 19 | O 51%, Li 42% |
| 464.5 | 21.5 | A | 793 | 4.7 | 84 16 0 | O 59%, Li 34% |
| 469.9 | 21.3 | A | 353 | 2.1 | 3 91 6 | O 69%, Li 21% |
| 471.8 | 21.2 | A | 384 | 2.3 | 0 100 0 | O 76%, Li 20% |
| 478.4 | 20.9 | A | 300 | 1.8 | 43 3 53 | O 78%, Li 18% |
| 502.6 | 19.9 | A | 351 | 2.1 | 73 5 22 | O 81% |
| 506.5 | 19.7 | A | 935 | 5.6 | 23 50 27 | O 82% |
| 509.5 | 19.6 | A | 708 | 4.2 | 2 4 94 | O 77%, Li 15% |
| 511.6 | 19.5 | A | 193 | 1.2 | 5 0 95 | O 83% |
| 526.8 | 19.0 | A | 1435 | 8.5 | 57 39 4 | O 67%, Li 27%; stretches Li–O |
| 529.4 | 18.9 | A | 357 | 2.1 | 62 30 8 | O 90% |
| 538.0 | 18.6 | A | 147 | 0.9 | 81 18 0 | O 87% |
| 540.4 | 18.5 | A | 565 | 3.4 | 9 5 86 | O 74%, Li 20% |
| 558.6 | 17.9 | A | 437 | 2.6 | 8 19 73 | O 88% |
| 564.2 | 17.7 | A | 1134 | 6.7 | 5 95 0 | O 78% |
| 571.6 | 17.5 | A | 226 | 1.3 | 31 43 26 | O 92% |
| 597.5 | 16.7 | A | 96.0 | 0.6 | 17 1 82 | O 95% |
| 604.5 | 16.5 | A | 45.5 | 0.3 | 2 90 9 | O 90% |
| 617.3 | 16.2 | A | 47.9 | 0.3 | 68 20 12 | O 94% |
| 620.8 | 16.1 | A | 112 | 0.7 | 12 65 23 | O 88% |
| 630.1 | 15.9 | A | 6.77 | 0.0 | 18 80 2 | O 92% |
| 645.0 | 15.5 | A | 61.2 | 0.4 | 46 35 19 | O 93% |
| 656.4 | 15.2 | A | 64.5 | 0.4 | 6 3 91 | O 87% |

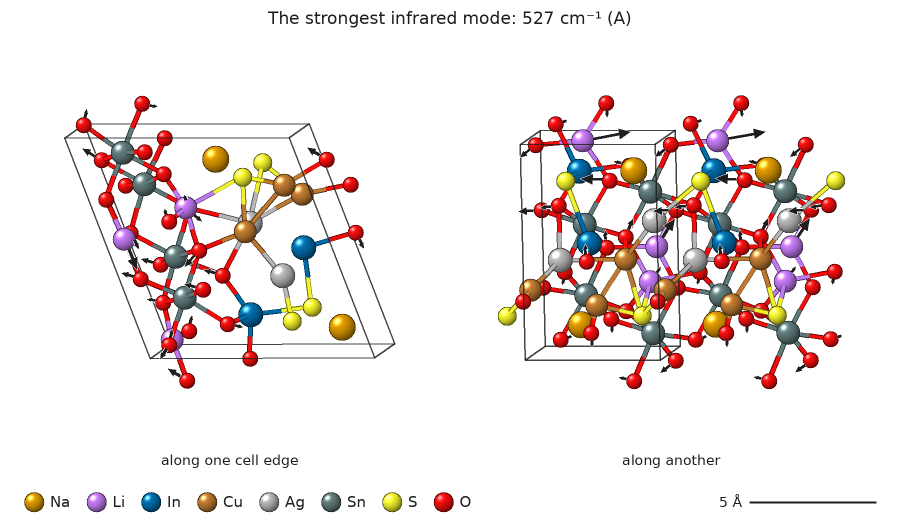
The strongest infrared mode of polymorph F1 of Na2Li3In2Cu3Ag2Sn4S2O12, at 527 cm⁻¹ (A). Its kinetic energy and motion: O 67%, Li 27%; stretches Li–O. The arrows give the atoms' displacements, much enlarged and seen along two edges of the cell. Those under 15% of the largest are left out.

## The spectrum

A line's oscillator tensor is S(αβ) = 4π(e²/4πε₀) p(α) p(β)/V, with e²/4πε₀ = 14.400 eV Å and V = 422.32 Å³, times 521.47² to put it in cm⁻². With ε∞, from the permittivity's run, in the last row:

| cm⁻¹ | S xx | yy | zz | yz | xz | xy |
| --- | --- | --- | --- | --- | --- | --- |
| 38.1 | 756 | 833 | 25 | 145 | 138 | 794 |
| 54.7 | 258 | 1838 | 230 | -651 | 244 | -689 |
| 56.5 | 6 | 0 | 51 | 0 | -17 | 0 |
| 61.0 | 59 | 22 | 0 | 2 | -4 | -36 |
| 68.3 | 784 | 12 | 1310 | 124 | -1013 | -96 |
| 77.0 | 31 | 20 | 200 | -63 | 79 | -25 |
| 80.1 | 1763 | 2148 | 137 | 543 | -492 | -1946 |
| 84.2 | 1292 | 731 | 418 | 552 | -735 | -972 |
| 89.2 | 16 | 150 | 182 | 166 | -54 | -49 |
| 91.0 | 287 | 1306 | 668 | 934 | -438 | -612 |
| 97.0 | 3 | 118 | 955 | 335 | 54 | 19 |
| 97.9 | 743 | 0 | 18 | -2 | 117 | -12 |
| 101.5 | 3033 | 1078 | 280 | 550 | 922 | 1808 |
| 104.0 | 129 | 571 | 726 | 644 | 306 | 271 |
| 109.0 | 49 | 852 | 19 | -128 | -31 | 204 |
| 119.3 | 0 | 800 | 86 | 263 | -5 | -16 |
| 126.5 | 393 | 2 | 216 | -20 | 292 | -27 |
| 131.0 | 2001 | 5 | 9 | 6 | -134 | -95 |
| 131.7 | 8 | 59 | 3093 | 428 | 153 | 21 |
| 135.1 | 2021 | 0 | 115 | 3 | -483 | -12 |
| 141.9 | 2245 | 5038 | 110 | 746 | 498 | 3363 |
| 143.1 | 757 | 282 | 8530 | -1550 | -2540 | 462 |
| 147.6 | 3060 | 2727 | 2125 | 2407 | 2550 | 2889 |
| 152.2 | 24328 | 734 | 272 | -447 | 2572 | -4227 |
| 158.6 | 9 | 919 | 686 | 794 | 77 | 89 |
| 165.0 | 8131 | 3063 | 73 | -472 | -769 | 4991 |
| 172.2 | 1223 | 1212 | 1304 | -1257 | -1263 | 1218 |
| 181.9 | 19898 | 5033 | 68 | -584 | 1162 | -10008 |
| 185.3 | 110 | 32111 | 355 | 3376 | 198 | 1881 |
| 189.3 | 65 | 5513 | 4581 | -5025 | 544 | -597 |
| 191.8 | 6 | 605 | 945 | 756 | -73 | -59 |
| 200.2 | 1618 | 4493 | 742 | 1826 | -1096 | -2697 |
| 205.5 | 352 | 7701 | 42 | 571 | -122 | -1647 |
| 206.3 | 1216 | 1280 | 1 | -36 | -35 | 1248 |
| 210.5 | 500 | 61 | 4723 | 537 | -1537 | -175 |
| 221.0 | 3902 | 21 | 6679 | -371 | -5105 | 283 |
| 224.1 | 4934 | 4126 | 21150 | 9341 | -10215 | -4512 |
| 226.1 | 3576 | 30230 | 4878 | 12143 | 4176 | 10397 |
| 235.9 | 14199 | 36 | 7 | 16 | -310 | -713 |
| 244.7 | 2923 | 1826 | 14178 | -5088 | 6437 | -2310 |
| 247.5 | 886 | 1856 | 6778 | 3547 | 2451 | 1282 |
| 252.6 | 57 | 232 | 5808 | -1161 | -576 | 115 |
| 259.1 | 137 | 6024 | 5661 | -5840 | -880 | 908 |
| 268.7 | 3932 | 2242 | 1805 | -2012 | 2664 | -2969 |
| 274.0 | 27043 | 3010 | 22 | -259 | 776 | -9022 |
| 281.6 | 6631 | 21257 | 7659 | 12759 | -7127 | -11873 |
| 291.4 | 4203 | 7332 | 206 | 1228 | 929 | 5551 |
| 300.7 | 3857 | 421 | 368 | -394 | -1191 | 1275 |
| 307.7 | 17853 | 148 | 25896 | 1960 | 21502 | 1628 |
| 312.8 | 2807 | 19465 | 30789 | -24481 | 9297 | -7392 |
| 325.7 | 1186 | 1875 | 6108 | -3384 | -2692 | 1491 |
| 326.6 | 9324 | 349 | 1322 | -680 | -3511 | 1805 |
| 334.8 | 27787 | 9182 | 0 | 15 | 25 | 15973 |
| 344.3 | 35640 | 6766 | 25203 | 13058 | -29971 | -15529 |
| 357.3 | 8000 | 5591 | 37468 | -14474 | 17313 | -6688 |
| 376.9 | 1653 | 685 | 923 | -795 | 1235 | -1064 |
| 383.3 | 23 | 241 | 76 | -136 | 42 | -74 |
| 407.3 | 6193 | 2822 | 16189 | 6759 | 10013 | 4181 |
| 420.9 | 20060 | 920 | 337 | -557 | 2600 | -4295 |
| 425.1 | 4634 | 20133 | 10226 | -14348 | -6884 | 9659 |
| 436.3 | 528 | 7387 | 18052 | -11548 | -3089 | 1976 |
| 441.7 | 1608 | 628 | 55322 | -5896 | 9432 | -1005 |
| 448.8 | 1903 | 8183 | 2975 | 4934 | -2380 | -3946 |
| 453.4 | 12977 | 105 | 5543 | 764 | -8481 | -1169 |
| 459.7 | 765 | 54062 | 13016 | -26526 | 3156 | -6431 |
| 464.5 | 79674 | 14839 | 223 | 1820 | -4217 | -34384 |
| 469.9 | 1403 | 38242 | 2557 | 9888 | 1894 | 7326 |
| 471.8 | 6 | 45714 | 127 | 2412 | -27 | -519 |
| 478.4 | 15557 | 1135 | 19181 | 4665 | -17274 | -4202 |
| 502.6 | 30586 | 2115 | 9307 | 4436 | 16872 | 8043 |
| 506.5 | 25525 | 56296 | 29942 | 41056 | -27645 | -37907 |
| 509.5 | 1950 | 3098 | 79575 | -15701 | 12458 | -2458 |
| 511.6 | 1114 | 58 | 21954 | 1129 | -4944 | -254 |
| 526.8 | 98003 | 66972 | 6561 | -20962 | -25358 | 81015 |
| 529.4 | 26310 | 12714 | 3604 | 6769 | -9738 | -18290 |
| 538.0 | 14312 | 3228 | 22 | 266 | -560 | -6797 |
| 540.4 | 5871 | 3576 | 58041 | 14408 | 18459 | 4582 |
| 558.6 | 4290 | 9882 | 38003 | 19379 | 12769 | 6511 |
| 564.2 | 6781 | 128602 | 127 | 4043 | -928 | -29530 |
| 571.6 | 8450 | 11535 | 7045 | 9015 | 7715 | 9873 |
| 597.5 | 1981 | 92 | 9399 | -930 | 4315 | -427 |
| 604.5 | 86 | 4870 | 481 | 1531 | -204 | -647 |
| 617.3 | 3890 | 1129 | 702 | 890 | -1652 | -2095 |
| 620.8 | 1556 | 8769 | 3099 | -5213 | -2196 | 3694 |
| 630.1 | 148 | 644 | 18 | 107 | -51 | -309 |
| 645.0 | 3363 | 2524 | 1423 | 1895 | -2188 | -2914 |
| 656.4 | 444 | 216 | 7054 | 1234 | 1769 | 309 |
| ε∞ | 9.168 | 4.788 | 5.209 | -0.055 | -0.212 | -0.135 |

Each line is a damped oscillator, which adds S/(ω₀² − ω² − iγω) to ε∞. A harmonic calculation gives no γ, so for drawing and tabulating the curves it is set to 3 cm⁻¹ plus 2% of ω₀, which is a setting and not a result. The peaks' heights rest on that, and their areas don't. With the complex index N = √ε, the reflectivity at normal incidence is |(N − 1)/(N + 1)|² and the absorption coefficient is 4πω Im N, with ω in cm⁻¹. Where a line is strong enough for its longitudinal frequency to lie well above it compared with the damping, the real part of the permittivity along its polarisation is negative over much of the range between the two, so light of that polarisation is strongly reflected there (a reststrahlen band), with a peak reflectivity that depends on the assumed damping. The permittivity has off-diagonal entries, which mix the polarisations, so these curves from its diagonal are approximate.

| cm⁻¹ | ε xx (real, imaginary) | ε yy (real, imaginary) | ε zz (real, imaginary) | Reflectivity along x, y, z (%) | Mean absorption (cm⁻¹) |
| --- | --- | --- | --- | --- | --- |
| 8 | 17.17, 0.03 | 12.82, 0.03 | 11.33, 0.01 | 37.3 31.7 29.4 | 0.305 |
| 16 | 17.32, 0.06 | 13.00, 0.07 | 11.38, 0.02 | 37.5 32.0 29.4 | 1.41 |
| 24 | 17.65, 0.14 | 13.41, 0.16 | 11.47, 0.04 | 37.9 32.6 29.6 | 4.46 |
| 32 | 18.62, 0.54 | 14.57, 0.63 | 11.63, 0.07 | 38.9 34.2 29.9 | 20.8 |
| 40 | 14.75, 2.63 | 10.52, 2.99 | 11.71, 0.17 | 34.9 29.1 30.0 | 138 |
| 48 | 16.92, 0.42 | 13.76, 1.00 | 12.19, 0.22 | 37.1 33.2 30.8 | 43.7 |
| 56 | 17.06, 1.15 | 8.48, 5.95 | 11.90, 1.15 | 37.3 29.8 30.5 | 299 |
| 64 | 18.52, 0.96 | 11.21, 0.69 | 13.37, 1.10 | 38.8 29.2 32.6 | 97.8 |
| 72 | 17.78, 1.37 | 13.26, 0.82 | 10.31, 1.43 | 38.1 32.4 27.9 | 150 |
| 80 | 18.75, 5.99 | 13.28, 6.67 | 11.64, 1.24 | 40.5 35.8 30.1 | 588 |
| 88 | 15.81, 2.05 | 11.52, 2.73 | 12.14, 1.65 | 36.0 30.5 31.0 | 329 |
| 96 | 18.81, 2.62 | 10.98, 1.69 | 11.77, 2.51 | 39.4 29.1 30.8 | 369 |
| 104 | 13.54, 3.84 | 10.54, 2.89 | 10.49, 2.17 | 34.0 29.1 28.5 | 563 |
| 112 | 16.50, 0.93 | 10.63, 1.34 | 11.36, 0.57 | 36.6 28.4 29.5 | 189 |
| 120 | 18.85, 1.00 | 11.61, 1.71 | 12.74, 0.79 | 39.2 30.2 31.7 | 239 |
| 128 | 21.50, 3.00 | 13.08, 0.83 | 14.77, 2.43 | 41.9 32.2 34.9 | 403 |
| 136 | 20.63, 5.15 | 15.60, 1.92 | 13.16, 3.26 | 41.7 35.7 33.1 | 713 |
| 144 | 23.91, 7.98 | 12.03, 6.13 | 8.53, 10.75 | 45.1 34.0 37.6 | 1975 |
| 152 | 16.27, 28.62 | 11.68, 3.14 | 7.11, 2.47 | 54.7 31.0 22.4 | 2418 |
| 160 | 9.83, 6.63 | 14.32, 2.93 | 9.09, 1.43 | 32.2 34.5 25.6 | 1092 |
| 168 | 8.90, 6.66 | 15.01, 3.75 | 10.83, 1.11 | 31.4 35.7 28.7 | 1198 |
| 176 | 15.28, 5.77 | 20.39, 5.44 | 11.14, 1.22 | 37.1 41.6 29.2 | 1110 |
| 184 | 3.33, 12.66 | 19.58, 27.78 | 13.24, 2.01 | 42.2 54.3 32.7 | 3983 |
| 192 | 7.68, 2.52 | -0.72, 9.97 | 10.68, 3.70 | 23.6 43.7 30.0 | 2671 |
| 200 | 10.89, 2.63 | 6.56, 7.44 | 12.73, 2.06 | 29.5 31.1 32.0 | 1658 |
| 208 | 11.95, 2.40 | 3.87, 6.64 | 15.49, 3.75 | 31.0 28.8 36.2 | 1917 |
| 216 | 14.73, 2.66 | 9.66, 4.06 | 16.88, 5.45 | 34.9 28.8 38.5 | 1483 |
| 224 | 13.71, 7.31 | 12.65, 16.96 | 10.55, 18.16 | 36.8 45.9 46.9 | 4977 |
| 232 | 13.86, 5.90 | -2.33, 6.30 | 5.47, 4.90 | 35.7 44.5 24.5 | 3760 |
| 240 | 8.62, 5.28 | 3.19, 2.56 | 11.73, 5.48 | 29.0 14.3 33.0 | 2327 |
| 248 | 10.18, 2.95 | 4.77, 2.96 | 5.48, 10.09 | 28.5 18.4 36.4 | 2951 |
| 256 | 12.99, 1.85 | 7.00, 3.15 | 4.91, 5.49 | 32.3 23.1 25.6 | 2086 |
| 264 | 16.46, 3.41 | 6.57, 2.94 | 5.57, 2.96 | 37.2 21.9 20.0 | 1753 |
| 272 | 16.50, 11.83 | 8.55, 4.01 | 7.73, 2.21 | 42.6 27.0 23.4 | 2782 |
| 280 | 8.05, 7.29 | 8.63, 9.18 | 9.59, 3.93 | 31.7 35.2 28.6 | 3773 |
| 288 | 9.90, 3.86 | 3.54, 5.25 | 9.19, 2.40 | 28.9 24.5 26.4 | 2625 |
| 296 | 11.84, 3.57 | 3.71, 3.04 | 12.51, 2.84 | 31.5 16.9 32.0 | 2044 |
| 304 | 13.65, 6.20 | 6.62, 2.63 | 16.58, 8.69 | 35.8 21.5 40.2 | 2999 |
| 312 | 9.35, 5.89 | 6.26, 7.40 | 5.92, 16.09 | 30.7 30.9 45.5 | 6013 |
| 320 | 12.64, 3.93 | 3.50, 3.01 | 2.54, 5.87 | 32.9 16.5 27.3 | 3596 |
| 328 | 14.02, 7.65 | 5.39, 2.67 | 4.74, 4.48 | 37.3 19.0 22.6 | 3422 |
| 336 | 10.24, 12.07 | 4.86, 3.94 | 8.32, 3.82 | 39.9 21.2 26.4 | 4437 |
| 344 | 6.12, 13.19 | 4.65, 3.26 | 8.00, 9.47 | 41.5 19.0 35.4 | 6128 |
| 352 | 3.40, 5.16 | 5.03, 1.92 | 7.08, 7.67 | 24.3 16.6 31.8 | 4271 |
| 360 | 4.47, 3.38 | 4.77, 1.86 | -0.30, 9.21 | 19.1 15.8 41.5 | 5058 |
| 368 | 6.45, 1.51 | 5.70, 0.85 | 1.42, 2.75 | 19.7 17.1 15.3 | 2136 |
| 376 | 7.95, 1.33 | 6.60, 0.78 | 3.84, 1.64 | 23.1 19.5 12.8 | 1257 |
| 384 | 8.93, 0.95 | 7.29, 0.70 | 5.44, 1.22 | 25.0 21.2 16.7 | 882 |
| 392 | 10.18, 0.93 | 8.16, 0.70 | 7.06, 1.27 | 27.4 23.3 21.0 | 831 |
| 400 | 11.52, 1.38 | 9.18, 0.98 | 8.85, 2.20 | 29.9 25.5 25.6 | 1224 |
| 408 | 12.03, 2.68 | 9.94, 1.68 | 8.03, 4.65 | 31.3 27.3 27.2 | 2460 |
| 416 | 13.05, 3.71 | 11.29, 2.26 | 8.56, 2.94 | 33.3 29.9 25.7 | 2334 |
| 424 | 10.13, 5.07 | 11.30, 5.36 | 10.44, 4.66 | 30.6 32.4 30.6 | 4007 |
| 432 | 10.84, 2.52 | 10.05, 4.06 | 11.91, 6.88 | 29.3 29.4 34.6 | 3562 |
| 440 | 13.03, 2.61 | 11.35, 4.03 | 8.19, 13.67 | 32.6 31.2 41.8 | 5376 |
| 448 | 15.25, 4.32 | 13.98, 5.83 | 1.51, 8.06 | 36.2 35.8 35.2 | 5892 |
| 456 | 16.05, 7.91 | 16.05, 11.48 | 3.37, 5.56 | 39.3 42.0 25.6 | 6817 |
| 464 | 11.34, 15.79 | 9.23, 16.32 | 3.85, 4.20 | 44.5 45.1 21.0 | 10022 |
| 472 | 4.87, 8.14 | 0.18, 17.54 | 6.02, 4.00 | 32.4 51.4 23.0 | 10363 |
| 480 | 6.29, 5.64 | -1.69, 7.03 | 5.75, 5.04 | 27.0 42.4 25.1 | 8291 |
| 488 | 8.82, 3.69 | 2.70, 4.01 | 7.59, 3.68 | 27.1 20.1 25.0 | 4685 |
| 496 | 12.17, 5.31 | 6.61, 4.68 | 11.36, 5.80 | 33.4 25.3 32.9 | 5077 |
| 504 | 10.56, 10.15 | 7.64, 10.00 | 12.50, 14.67 | 37.6 36.2 43.6 | 10224 |
| 512 | 8.47, 7.69 | 2.60, 8.31 | -2.10, 17.73 | 32.7 34.2 54.1 | 13134 |
| 520 | 12.31, 10.33 | 5.94, 8.13 | -2.83, 7.45 | 38.8 32.3 47.3 | 11178 |
| 528 | 3.61, 18.59 | 1.30, 12.84 | 0.55, 5.94 | 49.6 44.6 31.7 | 15091 |
| 536 | -2.37, 9.71 | -0.84, 6.75 | 2.41, 7.94 | 47.6 38.7 33.5 | 13825 |
| 544 | -1.45, 4.87 | 2.04, 4.79 | -2.32, 8.18 | 38.6 24.0 46.0 | 12289 |
| 552 | 1.04, 2.75 | 5.83, 6.29 | -0.96, 5.47 | 16.6 28.2 36.8 | 9138 |
| 560 | 2.45, 2.67 | 6.32, 14.31 | -2.47, 6.27 | 14.0 43.0 45.2 | 11893 |
| 568 | 2.67, 2.51 | -6.85, 14.63 | -2.67, 3.34 | 13.4 59.8 49.3 | 14181 |
| 576 | 2.69, 1.68 | -7.67, 5.98 | -1.86, 2.03 | 9.9 68.2 47.5 | 11964 |
| 584 | 3.51, 0.93 | -5.02, 2.74 | -0.67, 1.28 | 10.1 70.1 32.6 | 8788 |
| 592 | 4.27, 0.74 | -3.03, 1.70 | 0.26, 1.39 | 12.5 65.2 13.8 | 6800 |
| 600 | 4.68, 0.70 | -1.71, 1.51 | 0.11, 1.52 | 13.8 50.8 16.6 | 6073 |
| 608 | 5.13, 0.62 | -1.12, 1.44 | 0.43, 0.90 | 15.2 40.9 8.4 | 4799 |
| 616 | 5.38, 0.84 | -0.51, 1.49 | 0.95, 0.80 | 16.2 27.5 3.4 | 4081 |
| 624 | 5.32, 0.65 | -0.70, 1.40 | 1.09, 0.70 | 15.8 32.3 2.5 | 3990 |
| 632 | 5.62, 0.44 | -0.34, 0.82 | 1.46, 0.48 | 16.6 28.6 1.8 | 2838 |
| 640 | 5.91, 0.48 | 0.16, 0.65 | 1.84, 0.49 | 17.5 13.0 3.0 | 2101 |
| 648 | 5.89, 0.49 | 0.38, 0.56 | 2.07, 0.65 | 17.4 7.1 4.2 | 1925 |
| 656 | 6.02, 0.30 | 0.67, 0.37 | 1.97, 0.88 | 17.8 2.0 4.7 | 1617 |
| 664 | 6.21, 0.20 | 0.97, 0.27 | 1.81, 0.52 | 18.3 0.5 3.0 | 1019 |
| 672 | 6.39, 0.15 | 1.23, 0.21 | 2.05, 0.28 | 18.8 0.5 3.4 | 625 |
| 680 | 6.55, 0.12 | 1.45, 0.18 | 2.28, 0.19 | 19.2 1.0 4.2 | 457 |
| 688 | 6.68, 0.10 | 1.64, 0.15 | 2.46, 0.15 | 19.6 1.6 4.9 | 366 |
| 696 | 6.80, 0.09 | 1.81, 0.13 | 2.62, 0.12 | 19.9 2.2 5.6 | 307 |
| 704 | 6.91, 0.08 | 1.96, 0.12 | 2.75, 0.10 | 20.2 2.8 6.1 | 265 |
| 712 | 7.01, 0.07 | 2.10, 0.11 | 2.87, 0.09 | 20.4 3.4 6.6 | 234 |
| 720 | 7.10, 0.07 | 2.22, 0.10 | 2.97, 0.08 | 20.6 3.9 7.1 | 209 |
| 728 | 7.18, 0.06 | 2.34, 0.09 | 3.07, 0.07 | 20.8 4.4 7.5 | 189 |
| 736 | 7.26, 0.06 | 2.44, 0.08 | 3.16, 0.07 | 21.0 4.8 7.8 | 172 |
| 744 | 7.33, 0.05 | 2.54, 0.07 | 3.24, 0.06 | 21.2 5.2 8.2 | 158 |
| 752 | 7.40, 0.05 | 2.62, 0.07 | 3.31, 0.06 | 21.4 5.6 8.5 | 146 |
| 760 | 7.46, 0.05 | 2.71, 0.06 | 3.38, 0.05 | 21.5 6.0 8.7 | 135 |

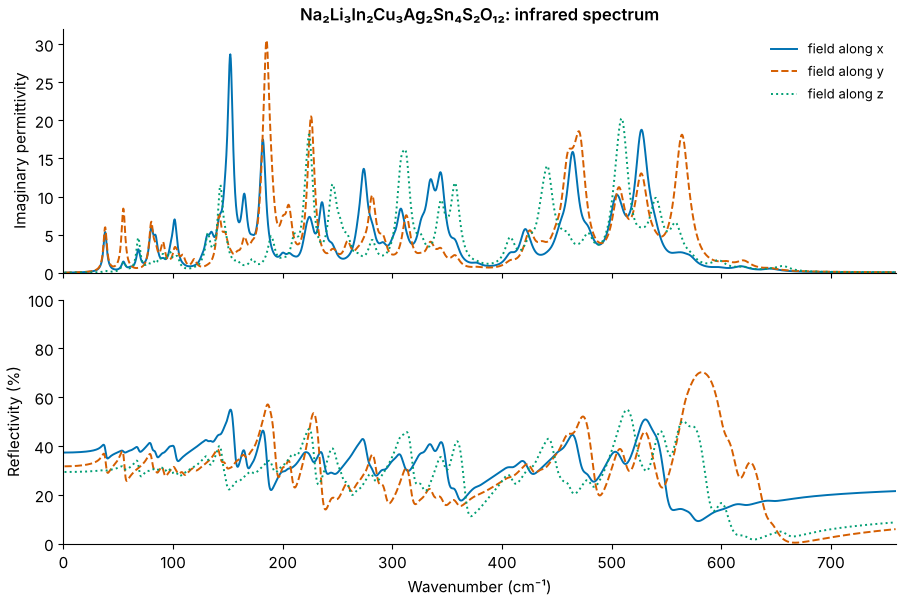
The imaginary permittivity (top) and the reflectivity at normal incidence (bottom) of polymorph F1 of Na2Li3In2Cu3Ag2Sn4S2O12, for light polarised along each Cartesian axis. Each line has an assumed width of 3 cm⁻¹ plus 2% of its frequency.

Without damping, the widest bands of negative permittivity are 541–550 cm⁻¹ along x; 572–602 cm⁻¹ along y; 572–588 cm⁻¹ along z.

## Error bars

The whole strength is 16808 ± 827 km/mol per formula unit. Worked out again, it changes by 826.7 with the Born charges raised by the program's estimate of their error. With the field's response in HSE06 instead it is 16752 km/mol per formula unit, which the error bar leaves out.

The error bars are numerical, and rounded up. They leave out the functional's own error, which is usually the larger, and all effects of temperature.

## Limits

Widths are assumed. Overtones, combinations, free carriers and the shifts that a powder's grains cause are left out.
